# The orderings of CsRbTlCoCl6 on framework F3

The nominal charges in CsRbTlCoCl6 are Cs +1, Rb +1, Tl +1, Co +3 and Cl -1. This lists ways in which its elements can be arranged on one framework, each relaxed, atoms and cell together. These energies come from a learned interatomic potential, not from DFT, and are for static structures at zero pressure.

Framework F3 was taken from state S286. In its cell of 40 atoms, Rb, Cs and Tl share sites, which gives 34650 arrangements. With the shared sites taken as alike it has space group P1, and 1 symmetry operations map the cell on itself. 987 distinct ones were relaxed. A lattice cluster expansion proposed most of them, by importance sampling, but every energy is the potential's own. In 246 the atoms left the framework as they relaxed.

The mean cell, in Å and degrees: a 7.010, b 13.502, c 14.014, α 69.6, β 89.2, γ 90.3
Its other atoms, in fractional coordinates:
Co 0.015 0.612 0.169
Co 0.504 0.986 0.509
Co 0.528 0.914 0.751
Co 0.961 0.495 0.479
Cl 0.214 0.600 0.297
Cl 0.969 0.355 0.434
Cl 0.259 0.090 0.414
Cl 0.279 0.876 0.647
Cl 0.513 0.094 0.623
Cl 0.081 0.212 0.772
Cl 0.793 0.963 0.828
Cl 0.524 0.732 0.873
Cl 0.313 0.956 0.871
Cl 0.718 0.547 0.202
Cl 0.999 0.785 0.080
Cl 0.132 0.530 0.067
Cl 0.751 0.088 0.400
Cl 0.485 0.868 0.417
Cl 0.782 0.632 0.423
Cl 0.728 0.402 0.640
Cl 0.194 0.499 0.579
Cl 0.744 0.878 0.625
Cl 0.356 0.411 0.846
Cl 0.823 0.296 0.962
Cl 0.914 0.598 0.768
Cl 0.160 0.019 0.167
Cl 0.453 0.307 0.208
Cl 0.746 0.973 0.146
The shared sites:
1 0.003 0.102 0.604
2 0.543 0.196 0.808
3 0.513 0.647 0.632
4 0.047 0.758 0.858
5 0.477 0.379 0.402
6 0.996 0.295 0.225
7 0.992 0.858 0.416
8 0.511 0.779 0.114
9 0.585 0.491 0.998
10 0.017 0.042 0.975
11 0.499 0.092 0.224
12 0.006 0.409 0.783

Each line gives the elements on the shared sites in that order, the space group before relaxing if it isn't P1, the number of arrangements that symmetry makes the same as this one, the relaxed volume in Å³/atom, and the energy in meV per atom above the lowest state of CsRbTlCoCl6 that the search found. These are the 100 lowest of the 987, in no order.

Rb Cs Rb Cs Cs Rb Cs Rb Tl Tl Tl Tl, ×1, 29.91, +8.7
Tl Cs Rb Rb Cs Cs Rb Cs Rb Tl Tl Tl, ×1, 29.95, +7.3
Rb Rb Cs Rb Cs Rb Cs Cs Tl Tl Tl Tl, ×1, 29.84, +4.6
Tl Cs Rb Rb Rb Cs Cs Cs Rb Tl Tl Tl, ×1, 29.92, +8.9
Rb Cs Cs Rb Rb Rb Cs Cs Tl Tl Tl Tl, ×1, 29.89, +8.6
Tl Rb Rb Rb Cs Cs Cs Cs Rb Tl Tl Tl, ×1, 29.86, +3.5
Rb Tl Rb Cs Cs Rb Cs Cs Rb Tl Tl Tl, ×1, 29.98, +6.3
Rb Cs Cs Rb Cs Rb Rb Cs Tl Tl Tl Tl, ×1, 29.95, +7.7
Rb Tl Rb Rb Cs Cs Cs Cs Tl Rb Tl Tl, ×1, 29.91, +4.1
Rb Cs Rb Rb Cs Tl Cs Cs Rb Tl Tl Tl, ×1, 29.81, +7.5
Cs Tl Rb Rb Cs Cs Cs Rb Rb Tl Tl Tl, ×1, 30.15, +8.5
Cs Rb Rb Rb Rb Cs Cs Cs Tl Tl Tl Tl, ×1, 30.05, +8.1
Rb Rb Cs Tl Cs Cs Cs Rb Rb Tl Tl Tl, ×1, 30.09, +7.1
Cs Rb Rb Rb Cs Cs Rb Cs Tl Tl Tl Tl, ×1, 30.02, +7.1
Rb Cs Tl Rb Cs Cs Cs Rb Rb Tl Tl Tl, ×1, 30.02, +8.7
Tl Rb Rb Cs Cs Cs Cs Rb Rb Tl Tl Tl, ×1, 30.06, +8.2
Tl Rb Rb Tl Cs Cs Cs Cs Rb Rb Tl Tl, ×1, 29.96, +6.1
Rb Cs Rb Rb Cs Rb Cs Cs Tl Tl Tl Tl, ×1, 29.77, +4.7
Rb Tl Cs Cs Cs Rb Rb Cs Rb Tl Tl Tl, ×1, 30.16, +8.7
Rb Rb Cs Cs Cs Rb Cs Rb Tl Tl Tl Tl, ×1, 29.98, +7.9
Tl Rb Cs Rb Cs Cs Rb Cs Rb Tl Tl Tl, ×1, 30.03, +6.4
Rb Cs Rb Tl Cs Cs Cs Rb Rb Tl Tl Tl, ×1, 29.99, +7.8
Rb Rb Cs Rb Cs Tl Cs Cs Rb Tl Tl Tl, ×1, 29.90, +7.5
Rb Cs Rb Rb Rb Cs Cs Cs Tl Tl Tl Tl, ×1, 29.86, +7.4
Rb Tl Cs Tl Cs Cs Cs Rb Rb Rb Tl Tl, ×1, 30.20, +8.0
Tl Cs Rb Tl Cs Rb Cs Cs Rb Rb Tl Tl, ×1, 29.91, +8.2
Tl Rb Cs Rb Cs Rb Cs Cs Rb Tl Tl Tl, ×1, 29.90, +5.8
Rb Rb Cs Cs Cs Cs Rb Rb Tl Tl Tl Tl, ×1, 30.10, +8.6
Rb Rb Cs Tl Cs Cs Rb Cs Tl Rb Tl Tl, ×1, 30.05, +7.9
Rb Cs Rb Rb Cs Cs Rb Cs Tl Tl Tl Tl, ×1, 29.91, +5.9
Tl Cs Cs Rb Cs Rb Rb Cs Rb Tl Tl Tl, ×1, 29.99, +9.0
Rb Rb Tl Rb Cs Cs Cs Cs Tl Rb Tl Tl, ×1, 29.91, +6.1
Rb Rb Rb Rb Cs Cs Cs Cs Tl Tl Tl Tl, ×1, 29.79, +2.2
Rb Rb Cs Rb Cs Cs Cs Tl Rb Tl Tl Tl, ×1, 30.19, +7.7
Cs Rb Rb Tl Cs Rb Cs Cs Tl Rb Tl Tl, ×1, 29.89, +8.3
Rb Rb Rb Tl Cs Cs Cs Cs Tl Rb Tl Tl, ×1, 29.90, +5.0
Rb Cs Rb Rb Cs Cs Cs Tl Rb Tl Tl Tl, ×1, 30.14, +8.7
Rb Tl Rb Cs Cs Cs Rb Cs Rb Tl Tl Tl, ×1, 30.07, +6.6
Rb Tl Rb Cs Rb Cs Cs Cs Rb Tl Tl Tl, ×1, 30.05, +7.7
Rb Rb Rb Cs Cs Cs Cs Rb Tl Tl Tl Tl, ×1, 29.97, +6.9
Rb Rb Cs Rb Cs Cs Rb Cs Tl Tl Tl Tl, ×1, 29.97, +5.3
Rb Tl Cs Rb Cs Cs Cs Rb Rb Tl Tl Tl, ×1, 30.09, +6.4
Rb Rb Cs Rb Rb Cs Cs Cs Tl Tl Tl Tl, ×1, 29.90, +6.3
Cs Rb Rb Tl Cs Cs Cs Rb Rb Tl Tl Tl, ×1, 30.13, +9.0
Tl Rb Cs Tl Cs Rb Cs Cs Rb Rb Tl Tl, ×1, 30.01, +8.0
Tl Rb Cs Rb Cs Cs Cs Rb Tl Rb Tl Tl, ×1, 30.04, +7.7
Cs Rb Rb Rb Cs Rb Cs Cs Tl Tl Tl Tl, ×1, 29.93, +6.7
Rb Rb Rb Cs Cs Cs Tl Cs Rb Tl Tl Tl, ×1, 30.17, +8.6
Cs Cs Rb Rb Cs Rb Rb Cs Tl Tl Tl Tl, ×1, 29.98, +9.0
Rb Cs Cs Tl Cs Rb Cs Rb Rb Tl Tl Tl, ×1, 30.02, +9.0
Rb Rb Cs Tl Cs Rb Cs Cs Rb Tl Tl Tl, ×1, 29.95, +6.1
Tl Rb Cs Rb Rb Cs Cs Cs Tl Rb Tl Tl, ×1, 29.98, +8.8
Cs Tl Rb Rb Cs Rb Cs Cs Rb Tl Tl Tl, ×1, 30.01, +7.7
Rb Cs Tl Rb Cs Rb Cs Cs Rb Tl Tl Tl, ×1, 29.84, +6.9
Tl Rb Cs Rb Cs Cs Rb Cs Tl Rb Tl Tl, ×1, 30.04, +7.6
Rb Cs Cs Tl Cs Rb Rb Cs Rb Tl Tl Tl, ×1, 30.01, +9.1
Cs Cs Rb Rb Cs Rb Cs Rb Tl Tl Tl Tl, ×1, 30.00, +9.2
Tl Tl Rb Cs Cs Cs Rb Cs Rb Rb Tl Tl, ×1, 30.14, +8.5
Rb Rb Cs Rb Cs Cs Tl Cs Rb Tl Tl Tl, ×1, 30.17, +7.9
Rb Rb Rb Cs Cs Cs Rb Cs Tl Tl Tl Tl, ×1, 29.96, +6.0
Rb Tl Rb Tl Cs Cs Cs Cs Rb Rb Tl Tl, ×1, 30.01, +5.1
Rb Tl Rb Cs Cs Cs Cs Rb Rb Tl Tl Tl, ×1, 30.10, +7.7
Rb Rb Rb Cs Rb Cs Cs Cs Tl Tl Tl Tl, ×1, 29.93, +7.3
Cs Rb Rb Tl Cs Cs Rb Cs Rb Tl Tl Tl, ×1, 30.11, +8.5
Rb Tl Cs Rb Cs Cs Rb Cs Rb Tl Tl Tl, ×1, 30.05, +6.1
Rb Tl Cs Rb Rb Cs Cs Cs Rb Tl Tl Tl, ×1, 30.03, +7.0
Rb Rb Cs Rb Cs Cs Cs Rb Tl Tl Tl Tl, ×1, 29.98, +5.6
Rb Cs Rb Rb Cs Cs Tl Cs Rb Tl Tl Tl, ×1, 30.09, +8.9
Rb Tl Rb Rb Cs Rb Cs Cs Cs Tl Tl Tl, ×1, 30.10, +9.2
Tl Rb Rb Rb Cs Cs Cs Cs Tl Rb Tl Tl, ×1, 29.89, +5.0
Rb Cs Rb Tl Cs Rb Cs Cs Rb Tl Tl Tl, ×1, 29.85, +5.9
Rb Tl Cs Tl Rb Cs Cs Cs Rb Rb Tl Tl, ×1, 30.13, +9.0
Rb Cs Rb Rb Cs Cs Cs Rb Tl Tl Tl Tl, ×1, 29.91, +6.5
Tl Rb Rb Cs Cs Rb Cs Cs Rb Tl Tl Tl, ×1, 29.96, +6.9
Tl Cs Cs Rb Cs Rb Cs Rb Rb Tl Tl Tl, ×1, 30.00, +9.1
Rb Tl Rb Rb Cs Cs Cs Cs Rb Tl Tl Tl, ×1, 29.91, +3.1
Rb Rb Rb Cs Cs Tl Cs Cs Rb Tl Tl Tl, ×1, 29.96, +8.4
Rb Cs Rb Tl Cs Cs Rb Cs Rb Tl Tl Tl, ×1, 29.99, +7.1
Rb Cs Rb Tl Rb Cs Cs Cs Rb Tl Tl Tl, ×1, 29.96, +8.6
Rb Rb Tl Cs Cs Cs Cs Rb Rb Tl Tl Tl, ×1, 30.09, +9.1
Rb Rb Rb Tl Cs Cs Cs Cs Rb Tl Tl Tl, ×1, 29.88, +3.6
Rb Tl Rb Rb Cs Cs Rb Cs Cs Tl Tl Tl, ×1, 30.12, +9.1
Tl Rb Rb Cs Rb Cs Cs Cs Rb Tl Tl Tl, ×1, 30.02, +8.6
Tl Rb Rb Cs Cs Cs Rb Cs Rb Tl Tl Tl, ×1, 30.05, +7.3
Rb Rb Cs Cs Cs Rb Rb Cs Tl Tl Tl Tl, ×1, 30.02, +7.8
Tl Rb Cs Rb Cs Cs Cs Rb Rb Tl Tl Tl, ×1, 30.06, +6.8
Rb Tl Cs Tl Cs Rb Cs Cs Rb Rb Tl Tl, ×1, 30.08, +7.3
Rb Tl Cs Cs Cs Rb Cs Rb Rb Tl Tl Tl, ×1, 30.13, +9.0
Rb Rb Tl Rb Cs Cs Cs Cs Rb Tl Tl Tl, ×1, 29.88, +4.5
Cs Tl Rb Rb Rb Cs Cs Cs Rb Tl Tl Tl, ×1, 30.18, +8.7
Rb Cs Tl Rb Cs Cs Rb Cs Rb Tl Tl Tl, ×1, 29.99, +8.1
Rb Rb Cs Tl Rb Cs Cs Cs Rb Tl Tl Tl, ×1, 30.02, +7.9
Cs Rb Rb Rb Cs Cs Cs Rb Tl Tl Tl Tl, ×1, 30.05, +7.7
Rb Rb Cs Tl Cs Cs Rb Cs Rb Tl Tl Tl, ×1, 30.05, +6.8
Cs Tl Rb Rb Cs Cs Rb Cs Rb Tl Tl Tl, ×1, 30.12, +8.1
Cs Rb Rb Tl Cs Rb Cs Cs Rb Tl Tl Tl, ×1, 30.01, +8.1
Rb Tl Cs Rb Cs Rb Cs Cs Rb Tl Tl Tl, ×1, 29.93, +5.5
Tl Cs Rb Rb Cs Cs Cs Rb Rb Tl Tl Tl, ×1, 29.98, +8.0
Rb Cs Cs Rb Cs Rb Cs Rb Tl Tl Tl Tl, ×1, 29.93, +7.6
Rb Rb Rb Cs Cs Rb Cs Cs Tl Tl Tl Tl, ×1, 29.89, +5.6

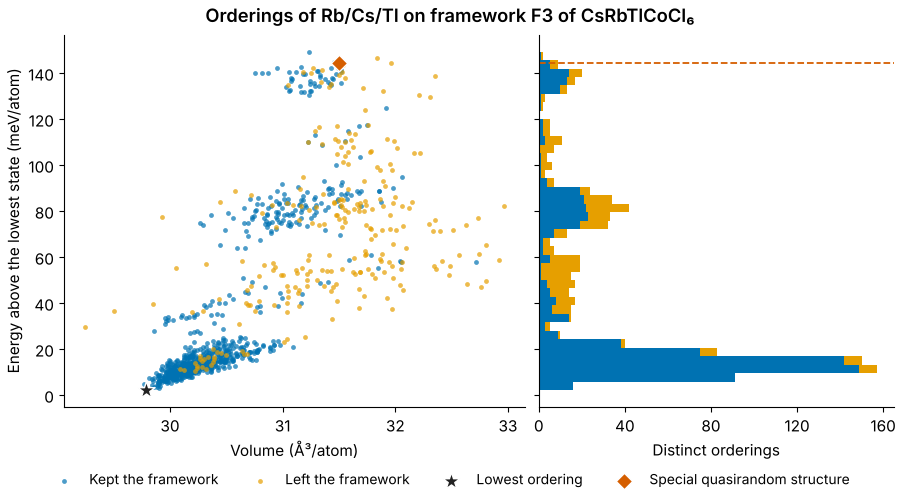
A sample of 987 orderings of Rb/Cs/Tl in the 40-atom cell of framework F3, weighted towards low energies, lies from +2.2 to +149.4 meV/atom once relaxed. The special quasirandom structure lies at +144.4. In 246 the atoms left the framework.
